# Adsorption of small molecules: La2GaCu10Si5Sb6, polymorph F1-2

La2GaCu10Si5Sb6 is treated as an alloy, with no charges.

## Set-up

The slabs are cut from polymorph F1-2, as DFT relaxed it. Its indices are those of the surface energies.

The adsorption energy is E = E_both − E_slab − E_molecule, which is negative where the molecule binds. It bears on how the crystal takes to air, and on its use as a sensor or a catalyst.

The face is (100), on its best cut. It is the upper side of the (100) slab, whose other side differs and isn't searched. It is in a slab of 96 atoms whose surface cell is 8.29 by 18.26 Å at 90.0°, with one molecule in it. The sites are searched in PET-MAD, an open machine-learned potential trained on r²SCAN, with the D3 dispersion correction added. In each try the molecule is turned at random, lowered at a random place until it touches, and relaxed together with 33 of the slab's atoms. Those over 4 Å under the top are held. Water is also started split, as OH and H. A molecule counts as split if its own bonds have changed. After each try the molecule is taken away and the face relaxed again. If that lies over 0.05 eV under the clean face, the molecule has also set off a change of the face, and E_slab is the changed face's energy. A try doesn't count if it gains over 6 eV, if it only swaps an H with the slab, or if the molecule or a piece of it ends over 4.5 Å from the slab.

## The search

PET-MAD returned −474.8779 eV for the clean slab, and the following for the molecules alone.

| Molecule | Energy (eV) | Bonds (Å) |
| --- | --- | --- |
| H₂O | −15.3019 | O–H 0.96, O–H 0.96 |
| CO₂ | −24.7570 | C–O 1.16, C–O 1.16 |
| CO | −16.0395 | O–C 1.13 |
| NH₃ | −20.7768 | N–H 1.01, N–H 1.01, N–H 1.01 |

### H₂O

The contacts are the shortest distance from each of the molecule's elements to the slab, and name the molecule's atom first. The height is its mean above the face's outermost atom.

| Started | Ended | Energy (eV) | E_slab (eV) | Adsorption energy (eV) | Its bonds (Å) | Closest contacts (Å) | Height (Å) | Face's largest move (Å) | Counts |
| --- | --- | --- | --- | --- | --- | --- | --- | --- | --- |
| split | split | −491.6194 | −474.8779 | −1.440 | O–H 0.97 | H–Ga 1.76, O–La 2.44 | 0.59 | 0.26 | yes |
| split | split | −491.4653 | −474.8779 | −1.285 | O–H 0.96 | H–Si 1.50, O–Si 1.66 | 0.11 | 1.28 | yes |
| split | split | −491.1718 | −474.8779 | −0.992 | O–H 0.96 | H–Ga 1.74, O–La 2.13 | 1.18 | 0.40 | yes |
| split | split | −491.1692 | −474.8779 | −0.989 | O–H 0.96 | H–Ga 1.75, O–La 2.14 | 1.11 | 0.38 | yes, though still falling |
| split | split | −491.1634 | −474.8779 | −0.984 | O–H 0.96 | H–Ga 1.76, O–La 2.14 | 1.10 | 0.35 | yes, though still falling |
| whole | whole | −491.0845 | −474.8779 | −0.905 | O–H 0.96, O–H 0.98 | O–La 2.59, H–Sb 2.73 | 1.79 | 0.10 | yes |
| whole | whole | −491.0820 | −474.8779 | −0.902 | O–H 0.96, O–H 0.97 | O–La 2.58, H–Sb 2.85 | 1.92 | 0.10 | yes |
| whole | whole | −491.0815 | −474.8779 | −0.902 | O–H 0.96, O–H 0.97 | O–La 2.58, H–Sb 2.87 | 1.92 | 0.09 | yes |
| whole | whole | −491.0790 | −474.8779 | −0.899 | O–H 0.96, O–H 0.98 | O–La 2.59, H–Sb 2.82 | 1.82 | 0.10 | yes |
| whole | whole | −491.0772 | −474.8779 | −0.897 | O–H 0.96, O–H 0.97 | O–La 2.57, H–Sb 2.89 | 1.93 | 0.09 | yes |
| whole | whole | −491.0749 | −474.8779 | −0.895 | O–H 0.96, O–H 0.97 | O–La 2.59, H–Sb 2.94 | 1.82 | 0.09 | yes |
| whole | whole | −490.9976 | −474.8779 | −0.818 | O–H 0.97, O–H 0.97 | O–La 2.62, H–La 2.96 | 1.71 | 0.04 | yes |
| whole | whole | −490.9975 | −474.8779 | −0.818 | O–H 0.97, O–H 0.97 | O–La 2.62, H–La 2.94 | 1.69 | 0.04 | yes |
| whole | whole | −490.8185 | −474.8779 | −0.639 | O–H 0.97, O–H 0.97 | O–La 2.74, H–Sb 2.84 | 0.01 | 0.21 | yes |
| whole | whole | −490.8108 | −474.8779 | −0.631 | O–H 0.96, O–H 0.97 | O–La 2.73, H–Sb 2.89 | 0.07 | 0.20 | yes |
| split | split | −490.7843 | −474.8779 | −0.605 | O–H 0.96 | H–Sb 1.71, O–La 2.14 | 1.56 | 0.32 | yes |
| split | split | −490.7537 | −474.8779 | −0.574 | O–H 0.95 | H–Sb 1.84, O–La 2.12 | 1.25 | 0.36 | yes |
| whole | whole | −490.7275 | −474.8779 | −0.548 | O–H 0.96, O–H 0.96 | O–Cu 2.18, H–Cu 2.57 | 1.11 | 0.23 | yes |
| whole | whole | −490.7183 | −474.8779 | −0.539 | O–H 0.97, O–H 0.97 | O–Cu 2.16, H–Cu 2.59 | 1.05 | 0.13 | yes |
| split | split | −490.5850 | −474.8779 | −0.405 | O–H 0.96 | H–Cu 1.69, O–La 2.15 | 0.79 | 0.42 | yes |
| whole | whole | −490.3582 | −474.8779 | −0.178 | O–H 0.96, O–H 0.97 | H–Sb 2.70, O–Sb 3.66 | 3.06 | 0.03 | yes |
| whole | whole | −490.3183 | −474.8779 | −0.138 | O–H 0.96, O–H 0.97 | H–Sb 2.73, O–Sb 3.68 | 3.22 | 0.02 | yes |
| split | split | −490.0890 | −474.8779 | 0.091 | O–H 0.96 | H–Sb 1.87, O–La 2.14 | −0.28 | 0.47 | yes |
| split | split | −489.9656 | −474.8779 | 0.214 | O–H 0.96 | H–Ga 1.80, O–Sb 2.04 | 1.19 | 0.26 | yes |
| split | split | −489.9511 | −474.8779 | 0.229 | O–H 0.96 | H–Ga 1.80, O–Sb 2.03 | 1.29 | 0.23 | yes |
| split | split | −489.9305 | −474.8779 | 0.249 | O–H 0.96 | O–Si 1.67, H–Cu 1.73 | 0.32 | 1.31 | yes |
| split | split | −489.8813 | −474.8779 | 0.299 | O–H 0.96 | H–Sb 1.88, O–La 2.17 | −0.30 | 0.34 | yes |
| split | split | −489.2838 | −474.8779 | 0.896 | O–H 0.96 | H–Sb 1.71, O–Sb 2.04 | 2.05 | 0.19 | yes |

### CO₂

| Started | Ended | Energy (eV) | E_slab (eV) | Adsorption energy (eV) | Its bonds (Å) | Closest contacts (Å) | Height (Å) | Face's largest move (Å) | Counts |
| --- | --- | --- | --- | --- | --- | --- | --- | --- | --- |
| whole | whole | −500.2750 | −474.8779 | −0.640 | C–O 1.15, C–O 1.17 | O–La 2.73, C–Sb 3.60 | 2.57 | 0.06 | yes |
| whole | whole | −500.2615 | −474.8779 | −0.627 | C–O 1.15, C–O 1.17 | O–La 2.74, C–La 3.61 | 2.47 | 0.03 | yes |
| whole | whole | −500.2550 | −474.8779 | −0.620 | C–O 1.15, C–O 1.17 | O–La 2.77, C–La 3.65 | 2.47 | 0.04 | yes |
| whole | whole | −500.1847 | −474.8779 | −0.550 | C–O 1.15, C–O 1.17 | O–La 2.70, C–Sb 3.53 | 2.57 | 0.17 | yes, though still falling |
| whole | whole | −500.1348 | −474.8779 | −0.500 | C–O 1.16, C–O 1.16 | O–La 3.04, C–Sb 3.51 | 0.70 | 0.13 | yes |
| whole | whole | −499.9997 | −474.8779 | −0.365 | C–O 1.16, C–O 1.16 | C–Cu 3.37, O–Si 3.56 | 1.67 | 0.03 | yes |
| whole | whole | −499.9635 | −474.8779 | −0.329 | C–O 1.16, C–O 1.16 | O–Cu 3.22, C–Cu 3.73 | 1.97 | 0.02 | yes |
| whole | whole | −499.9589 | −474.8779 | −0.324 | C–O 1.16, C–O 1.16 | C–Sb 3.53, O–Sb 3.68 | 2.95 | 0.04 | yes |
| whole | whole | −499.9527 | −474.8779 | −0.318 | C–O 1.16, C–O 1.16 | O–Sb 3.89, C–Sb 4.02 | 3.11 | 0.07 | yes |
| whole | whole | −499.9504 | −474.8779 | −0.316 | C–O 1.16, C–O 1.16 | C–Sb 3.67, O–Sb 3.74 | 2.42 | 0.03 | yes |
| whole | whole | −499.9504 | −474.8779 | −0.315 | C–O 1.16, C–O 1.16 | C–Sb 3.71, O–Sb 3.77 | 3.18 | 0.03 | yes |
| whole | whole | −499.9492 | −474.8779 | −0.314 | C–O 1.16, C–O 1.16 | C–Sb 3.57, O–Sb 3.66 | 3.30 | 0.03 | yes |
| whole | whole | −499.9303 | −474.8779 | −0.295 | C–O 1.16, C–O 1.16 | C–Sb 3.80, O–Sb 3.84 | 3.68 | 0.03 | yes |
| whole | whole | −499.9185 | −474.8779 | −0.284 | C–O 1.16, C–O 1.16 | C–Sb 3.61, O–Sb 3.74 | 3.31 | 0.03 | yes |

### CO

| Started | Ended | Energy (eV) | E_slab (eV) | Adsorption energy (eV) | Its bonds (Å) | Closest contacts (Å) | Height (Å) | Face's largest move (Å) | Counts |
| --- | --- | --- | --- | --- | --- | --- | --- | --- | --- |
| whole | whole | −491.7530 | −474.8779 | −0.836 | O–C 1.17 | C–La 2.61, O–La 2.82 | 1.28 | 0.12 | yes |
| whole | whole | −491.7485 | −474.8779 | −0.831 | O–C 1.17 | C–La 2.61, O–La 2.81 | 1.26 | 0.12 | yes |
| whole | whole | −491.7271 | −474.8779 | −0.810 | O–C 1.16 | C–La 2.61, O–La 2.81 | 1.28 | 0.12 | yes |
| whole | whole | −491.7056 | −474.8779 | −0.788 | O–C 1.13 | C–Cu 1.87, O–Cu 3.00 | 1.27 | 0.28 | yes |
| whole | whole | −491.6056 | −474.8779 | −0.688 | O–C 1.14 | C–La 2.64, O–Sb 3.70 | 0.13 | 0.15 | yes |
| whole | whole | −491.0739 | −474.8779 | −0.157 | O–C 1.13 | C–Cu 3.29, O–Cu 3.52 | 1.71 | 0.02 | yes |
| whole | whole | −491.0328 | −474.8779 | −0.116 | O–C 1.13 | O–Sb 4.94, C–Sb 5.59 | 4.68 | 0.03 | no: it left the face |
| whole | whole | −491.0173 | −474.8779 | −0.100 | O–C 1.13 | C–Sb 3.52, O–Sb 3.94 | 3.04 | 0.04 | yes |
| whole | whole | −490.9994 | −474.8779 | −0.082 | O–C 1.13 | C–Sb 3.46, O–Sb 3.85 | 3.26 | 0.02 | yes |
| whole | whole | −490.9954 | −474.8779 | −0.078 | O–C 1.13 | C–Sb 3.56, O–Sb 4.02 | 3.42 | 0.03 | yes |
| whole | whole | −490.9894 | −474.8779 | −0.072 | O–C 1.13 | O–Sb 3.88, C–Sb 4.14 | 2.50 | 0.03 | yes |
| whole | whole | −490.9846 | −474.8779 | −0.067 | O–C 1.13 | C–Sb 3.67, O–Sb 4.05 | 3.58 | 0.04 | yes |
| whole | whole | −490.9833 | −474.8779 | −0.066 | O–C 1.13 | C–Sb 3.46, O–Sb 3.90 | 3.13 | 0.03 | yes |
| whole | whole | −490.9556 | −474.8779 | −0.038 | O–C 1.13 | C–Sb 3.58, O–Sb 3.83 | 2.69 | 0.02 | yes |

### NH₃

| Started | Ended | Energy (eV) | E_slab (eV) | Adsorption energy (eV) | Its bonds (Å) | Closest contacts (Å) | Height (Å) | Face's largest move (Å) | Counts |
| --- | --- | --- | --- | --- | --- | --- | --- | --- | --- |
| whole | whole | −496.6854 | −474.8779 | −1.031 | N–H 1.01, N–H 1.01, N–H 1.02 | N–La 2.69, H–La 3.16 | 1.98 | 0.07 | yes |
| whole | whole | −496.6838 | −474.8779 | −1.029 | N–H 1.01, N–H 1.01, N–H 1.02 | N–La 2.70, H–La 3.16 | 1.98 | 0.07 | yes |
| whole | whole | −496.6836 | −474.8779 | −1.029 | N–H 1.01, N–H 1.02, N–H 1.02 | N–La 2.69, H–La 3.19 | 2.03 | 0.06 | yes |
| whole | whole | −496.6758 | −474.8779 | −1.021 | N–H 1.01, N–H 1.01, N–H 1.02 | N–La 2.68, H–Sb 3.07 | 1.99 | 0.10 | yes |
| whole | whole | −496.6167 | −474.8779 | −0.962 | N–H 1.01, N–H 1.01, N–H 1.01 | N–Cu 2.07, H–Cu 2.60 | 1.24 | 0.28 | yes |
| whole | whole | −496.6016 | −474.8779 | −0.947 | N–H 1.01, N–H 1.01, N–H 1.01 | N–Cu 2.07, H–Cu 2.60 | 1.12 | 0.19 | yes |
| whole | whole | −496.4696 | −474.8779 | −0.815 | N–H 1.01, N–H 1.01, N–H 1.02 | N–La 2.78, H–Sb 2.97 | 0.20 | 0.26 | yes |
| whole | whole | −495.9499 | −474.8779 | −0.295 | N–H 1.01, N–H 1.01, N–H 1.01 | H–Sb 2.92, N–Sb 3.69 | 0.35 | 0.08 | yes |
| whole | whole | −495.7921 | −474.8779 | −0.137 | N–H 1.01, N–H 1.01, N–H 1.01 | H–Sb 3.20, N–Sb 3.50 | 3.00 | 0.02 | yes |
| whole | whole | −495.7741 | −474.8779 | −0.119 | N–H 1.01, N–H 1.01, N–H 1.01 | H–Sb 2.96, N–Sb 3.80 | 2.62 | 0.03 | yes |
| whole | whole | −495.7381 | −474.8779 | −0.083 | N–H 1.01, N–H 1.01, N–H 1.01 | H–Sb 2.98, N–Sb 3.69 | 2.89 | 0.04 | yes |
| whole | whole | −495.7315 | −474.8779 | −0.077 | N–H 1.01, N–H 1.01, N–H 1.02 | H–Sb 2.86, N–Sb 3.72 | 3.44 | 0.03 | yes |
| whole | whole | −495.7270 | −474.8779 | −0.072 | N–H 1.01, N–H 1.01, N–H 1.02 | H–Sb 2.83, N–Sb 3.80 | 3.43 | 0.04 | yes |
| whole | whole | −495.7218 | −474.8779 | −0.067 | N–H 1.01, N–H 1.01, N–H 1.01 | H–Sb 3.18, N–Sb 3.72 | 3.17 | 0.03 | yes |

For the most strongly bound try, H₂O, split, E = −491.6194 − (−474.8779) − (−15.3019) = −1.440 eV. The whole search took 8 minutes on a machine with 60 CPU cores.

## Result

| Molecule | PET-MAD (eV) | Closest contacts (Å) |
| --- | --- | --- |
| H₂O, split | −1.44 | H–Ga 1.76, O–La 2.44 |
| NH₃ | −1.03 | N–La 2.69, H–La 3.16 |
| H₂O | −0.90 | O–La 2.59, H–Sb 2.73 |
| CO | −0.84 | C–La 2.61, O–La 2.82 |
| CO₂ | −0.64 | O–La 2.73, C–Sb 3.60 |

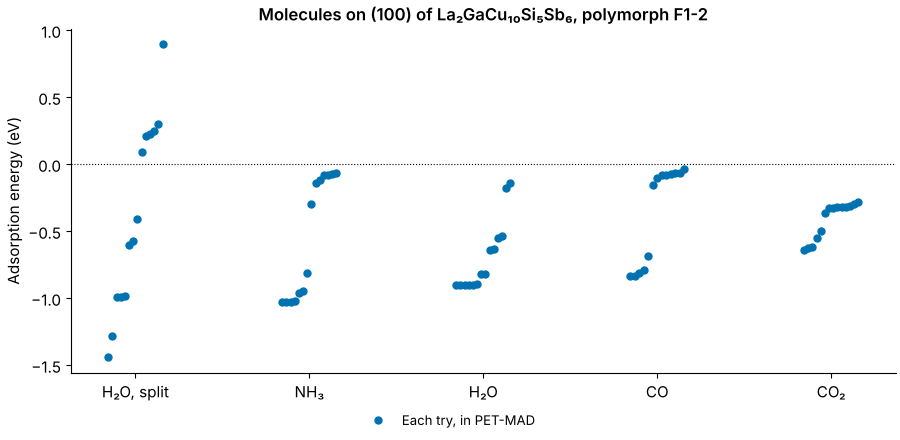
The adsorption energy at the end of each try that counts. Below zero the molecule is bound.

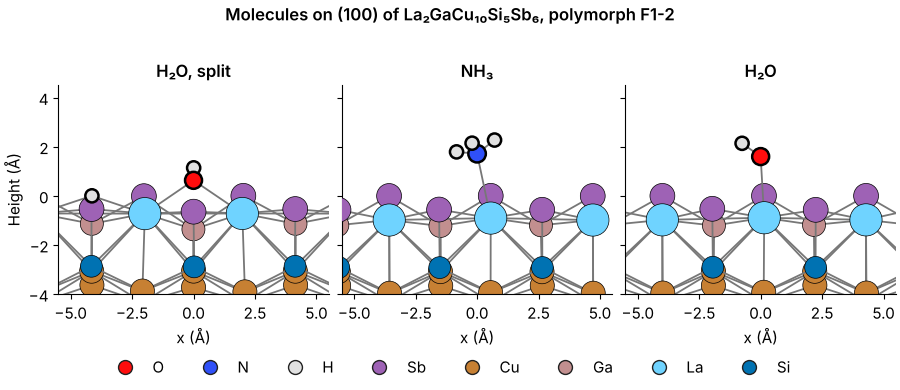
The geometries of the most strongly bound molecules in PET-MAD, seen along y, with a slice of the slab 7.2 Å deep. The molecule's atoms have heavy outlines and are drawn in front, and heights are from the face's outermost atom, which can lie outside the slice.

## Limits

These are static energies at 0 K for one molecule in each cell, with no zero-point energy or entropy. No barrier to splitting was calculated, and a search from random starts can miss the lowest site. Molecules with a spin, such as O₂, were left out, as PET-MAD has none. CO₂ was only started straight, and its lowest try stayed nearly so. Bent and bonded to the face, it might bind far more strongly. No try has a value in DFT, so these have no error bar.

## Warnings and later runs

These are from the report's output for this calculation, and apply here too.

PET-MAD usually overbinds CO₂. On other faces, DFT bound it more weakly in 95% of 257 checks, by a median of 0.15 eV, or 28%.
